# The orderings of YbVPSe2NO13 on framework F2

The nominal charges in YbVPSe2NO13 are Yb +3, V +5, P +5, Se +4, N +5 and O -2. This lists ways in which its elements can be arranged on one framework, each relaxed, atoms and cell together. These energies come from a learned interatomic potential, not from DFT, and are for static structures at zero pressure.

Framework F2 was taken from state S3. In its cell of 38 atoms, N, P and V share sites, which gives 90 arrangements. With the shared sites taken as alike it has space group P1, and 2 symmetry operations map the cell on itself. Symmetry leaves 48 distinct ones, and all were relaxed. In 29 the atoms left the framework as they relaxed.

The mean cell, in Å and degrees: a 7.371, b 8.455, c 9.502, α 73.7, β 109.4, γ 86.3
Its other atoms, in fractional coordinates:
Yb 0.418 0.117 0.115
Yb 0.912 0.097 0.625
Se 0.781 0.697 0.561
Se 0.750 0.204 0.913
Se 0.283 0.722 0.057
Se 0.247 0.208 0.414
O 0.029 0.326 0.638
O 0.204 0.921 0.745
O 0.777 0.558 0.720
O 0.544 0.166 0.928
O 0.330 0.498 0.540
O 0.165 0.257 0.895
O 0.001 0.756 0.287
O 0.204 0.800 0.527
O 0.160 0.504 0.777
O 0.800 0.871 0.598
O 0.008 0.768 0.957
O 0.418 0.032 0.591
O 0.264 0.149 0.267
O 0.545 0.339 0.143
O 0.716 0.932 0.246
O 0.298 0.593 0.237
O 0.042 0.156 0.428
O 0.876 0.508 0.044
O 0.667 0.246 0.414
O 0.504 0.739 0.786
O 0.708 0.808 0.047
O 0.699 0.503 0.299
O 0.305 0.897 0.086
O 0.494 0.764 0.439
O 0.921 0.022 0.106
O 0.754 0.137 0.771
The shared sites:
1 0.125 0.384 0.755
2 0.336 0.874 0.671
3 0.280 0.676 0.421
4 0.635 0.378 0.282
5 0.845 0.885 0.183
6 0.821 0.662 0.946

Each line gives the elements on the shared sites in that order, the space group before relaxing if it isn't P1, the number of arrangements that symmetry makes the same as this one, the relaxed volume in Å³/atom, and the energy in meV per atom above the lowest state of YbVPSe2NO13 that the search found. 

N V N P V P, ×2, 14.20, +99.2, left the framework
N V P N P V, ×2, 13.40, +59.6
P P N N V V, ×2, 14.50, +74.8, left the framework
N V P P N V, ×2, 13.71, +58.2, left the framework
V N N V P P, ×2, 13.58, +123.2
V N P P N V, ×2, 13.94, +113.3, left the framework
N V N V P P, ×2, 14.23, +108.7
P N N P V V, ×2, 14.28, +100.2, left the framework
P V P V N N, ×2, 14.24, +251.7, left the framework
V P N V N P, ×2, 13.97, +82.0, left the framework
N P V P N V, ×2, 13.47, +72.0
N P N V V P, ×2, 14.37, +102.5, left the framework
V P N V P N, ×1, 14.06, +180.5
N P V N P V, ×1, 13.18, +2.2
N N P P V V, ×2, 13.53, +78.9
N P P N V V, ×2, 13.56, +46.6
N N V P P V, ×2, 12.97, +99.9
P V N P N V, ×2, 14.10, +100.4, left the framework
V V N P N P, ×2, 13.98, +127.6, left the framework
P V N N P V, ×2, 13.99, +120.3
V N N P P V, ×2, 14.54, +74.6, left the framework
N P P V V N, ×2, 14.55, +103.1
N V P V N P, ×2, 12.90, +99.9, left the framework
P V N V P N, ×2, 13.82, +112.9, left the framework
V P V N N P, ×2, 13.92, +72.0, left the framework
N V V P N P, ×2, 13.86, +106.7
V P N P N V, ×2, 14.08, +161.4
V N V P N P, ×2, 13.97, +114.1, left the framework
V N V N P P, ×2, 13.27, +54.6, left the framework
P N N V V P, ×2, 14.13, +91.0, left the framework
N V N P P V, ×2, 13.85, +75.4, left the framework
P N V P N V, ×1, 13.23, +95.8
V N P V N P, ×1, 13.78, +136.4, left the framework
P V N P V N, ×1, 13.96, +173.9, left the framework
N V P N V P, ×1, 13.52, +85.4
V P N N P V, ×2, 14.05, +72.2
V N V P P N, ×2, 14.24, +129.4, left the framework
N N P V V P, ×2, 13.44, +115.5, left the framework
P V N N V P, ×2, 14.43, +83.4, left the framework
N P N P V V, ×2, 14.08, +72.0, left the framework
N P V V N P, ×2, 13.09, +107.6, left the framework
P V P N N V, ×2, 14.07, +59.0, left the framework
N V P V P N, ×2, 14.23, +130.1, left the framework
V P V P N N, ×2, 13.71, +217.0
V P V N P N, ×2, 14.03, +145.0
P V N V N P, ×2, 13.85, +88.9, left the framework
P P N V V N, ×2, 13.88, +180.0, left the framework
N N V V P P, ×2, 13.50, +97.6

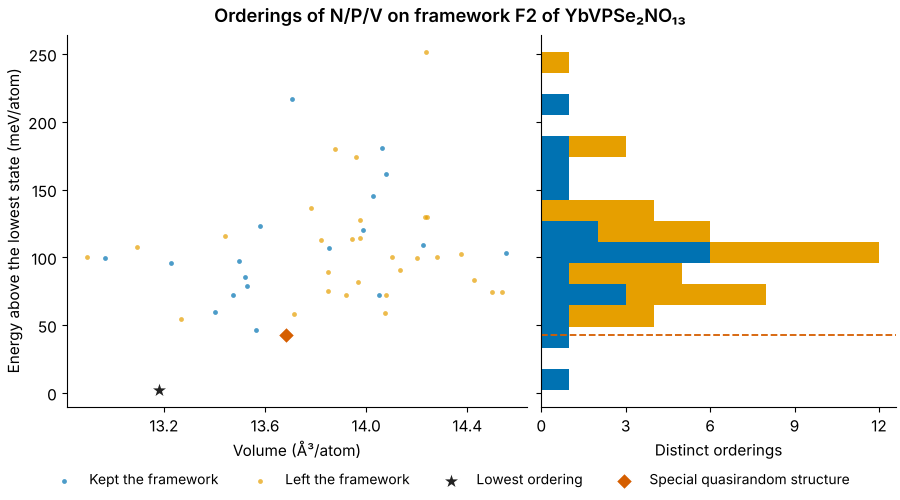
The 48 distinct orderings of N/P/V in the 38-atom cell of framework F2 lie from +2.2 to +251.7 meV/atom once relaxed. The special quasirandom structure lies at +42.6. The mean over all arrangements is +104.9. In 29 the atoms left the framework.
